# Thermal conductivity of the lattice: SbWS4F, polymorph S2

The DFT runs are in VASP (r²SCAN+rVV10).

The nominal charges in SbWS4F are Sb +3, W +6, S -2 and F -1.

The phonons here are calculated in the learned interatomic potential that was used for the structure search.

Phonons carry heat in two ways. Each mode travels as a particle until it is scattered, which gives κ = Σ c·v·v·τ/V from its heat capacity c, group velocity v and lifetime τ. Where branches lie closer together than their widths, heat also passes between them like a wave. That second part, the coherence, comes from the terms of the Green–Kubo formula that join two different branches at one wave vector, each weighted by a Lorentzian of their difference in frequency with the sum of their widths. It is negligible in simple crystals, but its share grows with temperature, and it can dominate in large or soft cells. Both need the modes' widths, and so the cubic part of the energy.

## Polymorph S2

The structure (42 atoms in the primitive cell) is at rest in the potential, and its harmonic constants come from a supercell of 1764 atoms.

### How anharmonic it is

Six supercells were drawn at each temperature from the harmonic phonons' own distribution of displacements, with zero-point motion and without modes under 0.3 THz. The measure is the rms of the force that the harmonic constants miss, over the rms of the whole force. The test's supercell is smaller than the phonons', and has harmonic constants of its own. Perturbation theory is taken here to be rough where that passes 0.4.

| T (K) | All atoms | F | S | Sb | W |
| --- | --- | --- | --- | --- | --- |
| 100 | 0.176 | 0.272 | 0.153 | 0.230 | 0.103 |
| 300 | 0.294 | 0.511 | 0.233 | 0.419 | 0.121 |
| 600 | 0.392 | 0.701 | 0.329 | 0.531 | 0.162 |

### Third-order force constants

Each atom of the primitive cell was moved by ±0.03 Å along each axis, together with each atom within 5.93 Å of it, in a supercell of 168 atoms. That took 63,072 supercells. From the force F on a third atom, Φ = −[F(+,+) − F(+,−) − F(−,+) + F(−,−)]/(4h²), where h is the step. The constants were kept for the 36,156 ordered sets of three atoms, the first in the primitive cell, that all lie within that range of one another. They should not depend on the order of the three, and averaging over the orders changed them by 1.12%. They should also sum to zero over any one atom, since moving the whole crystal costs nothing. The cut-off breaks that rule slightly, and restoring it changed them by 1.04%.

### Widths

A mode decays into two others, or merges with one, at a rate given by the golden rule, and its width is that rate over 2π. The sum runs over a mesh of 120 wave vectors, of which 61 are distinct, with tetrahedra for the conservation of energy. Natural isotopes add a width that doesn't depend on temperature. Widths here are full widths in THz, and a lifetime is τ = 1/(2π × width). These are the optical modes at Γ. The rule fails for a mode that is wider than its frequency, and overstates the isotopes' width in a flat branch. No separate long-range electric term is added to the phonons, so the splitting of longitudinal from transverse optical modes is missing at Γ and rough near it.

| Mode | THz | Width at 100 K | 300 K | 600 K | From isotopes | Lifetime at 300 K (ps) |
| --- | --- | --- | --- | --- | --- | --- |
| 4 | 0.36 | 0.0037 | 0.0117 | 0.0235 | 0.0000 | 13.6 |
| 5 | 0.58 | 0.0059 | 0.0185 | 0.0372 | 0.0000 | 8.59 |
| 6 | 0.67 | 0.0494 | 0.1539 | 0.3089 | 0.0000 | 1.03 |
| 7 | 0.69 | 0.0212 | 0.0667 | 0.1342 | 0.0000 | 2.38 |
| 8 | 1.04 | 0.1082 | 0.3404 | 0.6844 | 0.0000 | 0.467 |
| 9 | 1.06 | 0.0315 | 0.0998 | 0.2008 | 0.0000 | 1.59 |
| 10 | 1.14 | 0.0199 | 0.0638 | 0.1285 | 0.0001 | 2.49 |
| 11 | 1.22 | 0.0254 | 0.0811 | 0.1636 | 0.0001 | 1.96 |
| 12 | 1.25 | 0.0333 | 0.1068 | 0.2152 | 0.0001 | 1.49 |
| 13 | 1.30 | 0.0790 | 0.2522 | 0.5079 | 0.0000 | 0.631 |
| 14 | 1.38 | 0.0389 | 0.1241 | 0.2498 | 0.0001 | 1.28 |
| 15 | 1.48 | 0.0251 | 0.0813 | 0.1642 | 0.0001 | 1.95 |
| 16 | 1.59 | 0.0691 | 0.2226 | 0.4488 | 0.0000 | 0.715 |
| 17 | 1.66 | 0.0641 | 0.1983 | 0.3981 | 0.0001 | 0.802 |
| 18 | 1.83 | 0.0502 | 0.1573 | 0.3163 | 0.0001 | 1.01 |
| 19 | 1.91 | 0.0861 | 0.2707 | 0.5449 | 0.0001 | 0.588 |
| 20 | 1.99 | 0.0383 | 0.1207 | 0.2428 | 0.0003 | 1.31 |
| 21 | 2.10 | 0.0669 | 0.2060 | 0.4132 | 0.0003 | 0.771 |
| 22 | 2.18 | 0.0932 | 0.2866 | 0.5748 | 0.0002 | 0.555 |
| 23 | 2.29 | 0.0664 | 0.2085 | 0.4192 | 0.0001 | 0.763 |
| 24 | 2.45 | 0.0859 | 0.2726 | 0.5488 | 0.0003 | 0.583 |
| 25 | 2.58 | 0.0640 | 0.1948 | 0.3905 | 0.0002 | 0.816 |
| 26 | 2.60 | 0.0801 | 0.2482 | 0.4984 | 0.0002 | 0.641 |
| 27 | 2.63 | 0.1194 | 0.3632 | 0.7279 | 0.0002 | 0.438 |
| 28 | 2.71 | 0.0567 | 0.1744 | 0.3499 | 0.0002 | 0.912 |
| 29 | 2.88 | 0.0059 | 0.0202 | 0.0416 | 0.0001 | 7.85 |
| 30 | 2.90 | 0.0080 | 0.0258 | 0.0524 | 0.0001 | 6.17 |
| 31 | 3.08 | 0.0513 | 0.1572 | 0.3153 | 0.0004 | 1.01 |
| 32 | 3.17 | 0.0466 | 0.1401 | 0.2805 | 0.0003 | 1.13 |
| 33 | 3.22 | 0.0433 | 0.1323 | 0.2656 | 0.0004 | 1.20 |
| 34 | 3.26 | 0.0625 | 0.1907 | 0.3825 | 0.0011 | 0.830 |
| 35 | 3.60 | 0.0059 | 0.0179 | 0.0359 | 0.0003 | 8.73 |
| 36 | 3.62 | 0.0033 | 0.0103 | 0.0208 | 0.0004 | 14.8 |
| 37 | 3.67 | 0.0983 | 0.3144 | 0.6344 | 0.0017 | 0.503 |
| 38 | 3.74 | 0.0833 | 0.2611 | 0.5258 | 0.0011 | 0.607 |
| 39 | 3.81 | 0.0589 | 0.1750 | 0.3503 | 0.0003 | 0.908 |
| 40 | 3.83 | 0.0612 | 0.1840 | 0.3690 | 0.0007 | 0.862 |
| 41 | 4.00 | 0.0093 | 0.0277 | 0.0555 | 0.0005 | 5.63 |
| 42 | 4.06 | 0.1081 | 0.3255 | 0.6521 | 0.0006 | 0.488 |
| 43 | 4.09 | 0.0678 | 0.2134 | 0.4305 | 0.0009 | 0.743 |
| 44 | 4.24 | 0.0824 | 0.2488 | 0.4988 | 0.0005 | 0.638 |
| 45 | 4.36 | 0.0023 | 0.0073 | 0.0146 | 0.0014 | 18.4 |
| 46 | 4.37 | 0.0024 | 0.0076 | 0.0154 | 0.0016 | 17.2 |
| 47 | 4.39 | 0.0016 | 0.0051 | 0.0103 | 0.0014 | 24.6 |
| 48 | 4.54 | 0.0717 | 0.2168 | 0.4349 | 0.0010 | 0.731 |
| 49 | 4.59 | 0.0020 | 0.0070 | 0.0143 | 0.0004 | 21.4 |
| 50 | 4.61 | 0.0040 | 0.0131 | 0.0265 | 0.0002 | 12.0 |
| 51 | 4.68 | 0.0013 | 0.0038 | 0.0075 | 0.0003 | 39.0 |
| 52 | 4.68 | 0.0020 | 0.0056 | 0.0111 | 0.0002 | 27.4 |
| 53 | 4.72 | 0.1465 | 0.4358 | 0.8725 | 0.0008 | 0.365 |
| 54 | 5.34 | 0.0044 | 0.0156 | 0.0320 | 0.0013 | 9.43 |
| 55 | 5.45 | 0.0803 | 0.2467 | 0.4966 | 0.0024 | 0.639 |
| 56 | 5.62 | 0.1039 | 0.3218 | 0.6498 | 0.0114 | 0.478 |
| 57 | 5.71 | 0.0043 | 0.0148 | 0.0304 | 0.0000 | 10.7 |
| 58 | 5.71 | 0.0044 | 0.0149 | 0.0305 | 0.0000 | 10.7 |
| 59 | 6.00 | 0.0648 | 0.1962 | 0.3938 | 0.0000 | 0.811 |
| 60 | 6.55 | 0.0366 | 0.1114 | 0.2240 | 0.0250 | 1.17 |
| 61 | 6.59 | 0.0495 | 0.1470 | 0.2945 | 0.0305 | 0.897 |
| 62 | 6.78 | 0.0464 | 0.1343 | 0.2681 | 0.0002 | 1.18 |
| 63 | 6.99 | 0.0620 | 0.1750 | 0.3485 | 0.0000 | 0.909 |
| 64 | 7.07 | 0.1539 | 0.4379 | 0.8724 | 0.0000 | 0.363 |
| 65 | 7.60 | 0.0837 | 0.2462 | 0.4934 | 0.0017 | 0.642 |
| 66 | 7.61 | 0.0964 | 0.2818 | 0.5642 | 0.0018 | 0.561 |
| 67 | 8.25 | 0.0519 | 0.1396 | 0.2767 | 0.0001 | 1.14 |
| 68 | 8.54 | 0.1068 | 0.2706 | 0.5316 | 0.0002 | 0.588 |
| 69 | 9.00 | 0.0129 | 0.0423 | 0.0863 | 0.0000 | 3.76 |
| 70 | 9.06 | 0.0098 | 0.0346 | 0.0711 | 0.0012 | 4.45 |
| 71 | 9.08 | 0.0316 | 0.0902 | 0.1810 | 0.0293 | 1.33 |
| 72 | 9.16 | 0.0646 | 0.1649 | 0.3245 | 0.0070 | 0.926 |
| 73 | 9.45 | 0.0338 | 0.0946 | 0.1885 | 0.0042 | 1.61 |
| 74 | 9.47 | 0.0335 | 0.0962 | 0.1923 | 0.0064 | 1.55 |
| 75 | 9.64 | 0.0399 | 0.0998 | 0.1960 | 0.0159 | 1.38 |
| 76 | 9.65 | 0.0107 | 0.0316 | 0.0635 | 0.0070 | 4.12 |
| 77 | 9.66 | 0.0204 | 0.0543 | 0.1075 | 0.0229 | 2.06 |
| 78 | 9.68 | 0.0530 | 0.1290 | 0.2525 | 0.0361 | 0.964 |
| 79 | 9.77 | 0.0233 | 0.0634 | 0.1257 | 0.0087 | 2.21 |
| 80 | 9.78 | 0.0200 | 0.0558 | 0.1110 | 0.0081 | 2.49 |
| 81 | 9.86 | 0.0109 | 0.0357 | 0.0724 | 0.0098 | 3.50 |
| 82 | 10.35 | 0.0029 | 0.0094 | 0.0190 | 0.0084 | 8.96 |
| 83 | 10.40 | 0.0039 | 0.0126 | 0.0254 | 0.0128 | 6.28 |
| 84 | 10.55 | 0.0054 | 0.0182 | 0.0370 | 0.0079 | 6.09 |
| 85 | 10.60 | 0.0040 | 0.0134 | 0.0274 | 0.0268 | 3.96 |
| 86 | 10.61 | 0.0042 | 0.0143 | 0.0291 | 0.0282 | 3.74 |
| 87 | 10.63 | 0.0036 | 0.0113 | 0.0229 | 0.0521 | 2.51 |
| 88 | 10.66 | 0.0046 | 0.0143 | 0.0288 | 0.0581 | 2.20 |
| 89 | 10.68 | 0.0035 | 0.0106 | 0.0213 | 0.0771 | 1.81 |
| 90 | 10.69 | 0.0040 | 0.0129 | 0.0260 | 0.0198 | 4.88 |
| 91 | 10.73 | 0.0051 | 0.0161 | 0.0324 | 0.0301 | 3.44 |
| 92 | 10.83 | 0.0038 | 0.0126 | 0.0256 | 0.0273 | 3.99 |
| 93 | 10.85 | 0.0050 | 0.0155 | 0.0312 | 0.0427 | 2.73 |
| 94 | 10.86 | 0.0036 | 0.0116 | 0.0236 | 0.0203 | 4.99 |
| 95 | 10.88 | 0.0053 | 0.0162 | 0.0325 | 0.0366 | 3.02 |
| 96 | 10.90 | 0.0056 | 0.0166 | 0.0332 | 0.0215 | 4.18 |
| 97 | 10.94 | 0.0044 | 0.0141 | 0.0285 | 0.0167 | 5.17 |
| 98 | 11.00 | 0.0235 | 0.0602 | 0.1182 | 0.0071 | 2.37 |
| 99 | 11.02 | 0.0036 | 0.0109 | 0.0218 | 0.0127 | 6.76 |
| 100 | 11.06 | 0.0174 | 0.0444 | 0.0872 | 0.1196 | 0.970 |
| 101 | 11.08 | 0.0139 | 0.0365 | 0.0720 | 0.2234 | 0.612 |
| 102 | 11.15 | 0.0062 | 0.0168 | 0.0332 | 0.0185 | 4.51 |
| 103 | 11.18 | 0.0067 | 0.0185 | 0.0366 | 0.0247 | 3.69 |
| 104 | 11.19 | 0.0053 | 0.0151 | 0.0301 | 0.0134 | 5.58 |
| 105 | 11.42 | 0.0066 | 0.0183 | 0.0364 | 0.0073 | 6.20 |
| 106 | 11.85 | 0.0089 | 0.0227 | 0.0445 | 0.0019 | 6.46 |
| 107 | 11.88 | 0.0108 | 0.0275 | 0.0539 | 0.0050 | 4.89 |
| 108 | 12.00 | 0.0099 | 0.0257 | 0.0504 | 0.0049 | 5.20 |
| 109 | 12.08 | 0.0127 | 0.0328 | 0.0645 | 0.0110 | 3.63 |
| 110 | 12.37 | 0.0146 | 0.0358 | 0.0696 | 0.0565 | 1.73 |
| 111 | 12.43 | 0.0192 | 0.0453 | 0.0877 | 0.1324 | 0.896 |
| 112 | 12.53 | 0.0188 | 0.0450 | 0.0873 | 0.0732 | 1.35 |
| 113 | 12.68 | 0.0373 | 0.0869 | 0.1679 | 0.0111 | 1.62 |
| 114 | 13.43 | 0.0253 | 0.0587 | 0.1136 | 0.0000 | 2.71 |
| 115 | 13.44 | 0.0228 | 0.0554 | 0.1080 | the rule fails | none |
| 116 | 13.46 | 0.0173 | 0.0455 | 0.0900 | the rule fails | none |
| 117 | 14.69 | 0.0282 | 0.0577 | 0.1094 | the rule fails | none |
| 118 | 14.71 | 0.0197 | 0.0416 | 0.0792 | the rule fails | none |
| 119 | 14.94 | 0.0413 | 0.0820 | 0.1543 | 0.2229 | 0.522 |
| 120 | 14.96 | 0.0349 | 0.0707 | 0.1335 | the rule fails | none |
| 121 | 15.12 | 0.0938 | 0.3339 | 0.6859 | 0.0002 | 0.476 |
| 122 | 15.60 | 0.0378 | 0.1299 | 0.2660 | 0.0003 | 1.22 |
| 123 | 16.37 | 0.0646 | 0.1846 | 0.3673 | 0.0010 | 0.857 |
| 124 | 16.49 | 0.0952 | 0.2719 | 0.5410 | 0.0012 | 0.583 |
| 125 | 17.34 | 0.0528 | 0.1293 | 0.2505 | 0.0006 | 1.22 |
| 126 | 18.19 | 0.1186 | 0.2718 | 0.5195 | 0.0004 | 0.585 |

Over the whole mesh at 300 K, with the branches numbered by frequency and the means weighted by heat capacity:

| Branch | Mean THz | Heat capacity (kJ/(m³ K)) | Mean speed (km/s) | Mean width (THz) | Particle conductivity (mW/(m K)) |
| --- | --- | --- | --- | --- | --- |
| 1 | 0.71 | 15.2 | 0.812 | 0.0884 | 34.8 |
| 2 | 0.81 | 15.2 | 0.837 | 0.0770 | 24.8 |
| 3 | 0.92 | 15.2 | 0.641 | 0.1074 | 8.3 |
| 4 | 0.99 | 15.3 | 0.735 | 0.0958 | 39.5 |
| 5 | 1.07 | 15.3 | 0.692 | 0.0877 | 26.8 |
| 6 | 1.16 | 15.3 | 0.568 | 0.1095 | 8.4 |
| 7 | 1.26 | 15.3 | 0.642 | 0.1079 | 6.6 |
| 8 | 1.34 | 15.3 | 0.810 | 0.1078 | 11.6 |
| 9 | 1.41 | 15.3 | 0.848 | 0.1273 | 7.2 |
| 10 | 1.49 | 15.3 | 0.629 | 0.1257 | 6.3 |
| 11 | 1.57 | 15.2 | 0.729 | 0.1134 | 5.5 |
| 12 | 1.64 | 15.2 | 1.098 | 0.1229 | 30.1 |
| 13 | 1.70 | 15.2 | 0.688 | 0.1394 | 6.3 |
| 14 | 1.77 | 15.2 | 0.765 | 0.1280 | 23.8 |
| 15 | 1.83 | 15.2 | 0.764 | 0.1331 | 20.0 |
| 16 | 1.91 | 15.2 | 0.851 | 0.1556 | 19.5 |
| 17 | 1.97 | 15.2 | 0.906 | 0.1964 | 37.7 |
| 18 | 2.05 | 15.2 | 0.395 | 0.2541 | 1.0 |
| 19 | 2.15 | 15.2 | 0.361 | 0.2399 | 0.7 |
| 20 | 2.23 | 15.2 | 0.674 | 0.2472 | 18.0 |
| 21 | 2.32 | 15.2 | 0.869 | 0.2104 | 28.3 |
| 22 | 2.40 | 15.1 | 0.992 | 0.2163 | 53.8 |
| 23 | 2.51 | 15.1 | 1.016 | 0.2166 | 20.0 |
| 24 | 2.58 | 15.1 | 0.818 | 0.2309 | 12.7 |
| 25 | 2.66 | 15.1 | 1.340 | 0.1649 | 88.6 |
| 26 | 2.74 | 15.1 | 1.270 | 0.2167 | 78.3 |
| 27 | 2.80 | 15.1 | 1.026 | 0.2174 | 33.2 |
| 28 | 2.91 | 15.1 | 1.150 | 0.2234 | 68.8 |
| 29 | 3.01 | 15.0 | 1.034 | 0.1899 | 37.8 |
| 30 | 3.10 | 15.0 | 0.993 | 0.1779 | 14.7 |
| 31 | 3.19 | 15.0 | 0.960 | 0.1611 | 34.6 |
| 32 | 3.28 | 15.0 | 1.329 | 0.1419 | 128.9 |
| 33 | 3.41 | 15.0 | 0.765 | 0.1416 | 21.5 |
| 34 | 3.47 | 14.9 | 0.703 | 0.1405 | 16.4 |
| 35 | 3.61 | 14.9 | 1.216 | 0.1299 | 126.7 |
| 36 | 3.68 | 14.9 | 1.439 | 0.1241 | 165.5 |
| 37 | 3.78 | 14.9 | 0.908 | 0.1506 | 57.6 |
| 38 | 3.87 | 14.8 | 0.720 | 0.1325 | 40.8 |
| 39 | 3.93 | 14.8 | 0.845 | 0.1154 | 55.8 |
| 40 | 3.98 | 14.8 | 1.013 | 0.1005 | 42.0 |
| 41 | 4.04 | 14.8 | 0.522 | 0.1390 | 11.5 |
| 42 | 4.10 | 14.8 | 0.547 | 0.1556 | 11.6 |
| 43 | 4.16 | 14.8 | 0.561 | 0.1500 | 24.7 |
| 44 | 4.23 | 14.8 | 0.846 | 0.0935 | 60.9 |
| 45 | 4.28 | 14.7 | 0.789 | 0.0934 | 43.0 |
| 46 | 4.33 | 14.7 | 0.617 | 0.1038 | 60.5 |
| 47 | 4.38 | 14.7 | 0.565 | 0.0472 | 29.3 |
| 48 | 4.42 | 14.7 | 0.475 | 0.0513 | 23.0 |
| 49 | 4.46 | 14.7 | 0.526 | 0.0304 | 30.0 |
| 50 | 4.52 | 14.7 | 0.422 | 0.1178 | 35.8 |
| 51 | 4.63 | 14.6 | 0.264 | 0.3371 | 4.6 |
| 52 | 4.74 | 14.6 | 0.751 | 0.3000 | 99.7 |
| 53 | 4.99 | 14.5 | 1.133 | 0.0187 | 157.6 |
| 54 | 5.14 | 14.5 | 0.737 | 0.0354 | 89.3 |
| 55 | 5.36 | 14.4 | 0.645 | 0.0574 | 49.8 |
| 56 | 5.41 | 14.4 | 0.530 | 0.0382 | 22.2 |
| 57 | 5.58 | 14.4 | 0.258 | 0.2951 | 3.8 |
| 58 | 5.64 | 14.3 | 0.086 | 0.3602 | 0.0 |
| 59 | 6.19 | 14.1 | 0.389 | 0.2281 | 0.6 |
| 60 | 6.52 | 14.0 | 0.155 | 0.1402 | 0.2 |
| 61 | 6.57 | 14.0 | 0.120 | 0.1596 | 0.1 |
| 62 | 6.69 | 13.9 | 0.252 | 0.1399 | 0.4 |
| 63 | 6.83 | 13.9 | 0.450 | 0.1556 | 1.2 |
| 64 | 6.91 | 13.9 | 0.431 | 0.3326 | 0.6 |
| 65 | 8.06 | 13.4 | 0.559 | 0.2998 | 2.8 |
| 66 | 8.31 | 13.3 | 0.906 | 0.2522 | 8.7 |
| 67 | 8.62 | 13.1 | 0.939 | 0.1302 | 7.5 |
| 68 | 8.78 | 13.0 | 0.333 | 0.1967 | 0.6 |
| 69 | 9.06 | 12.9 | 0.296 | 0.1089 | 1.3 |
| 70 | 9.10 | 12.9 | 0.309 | 0.1231 | 1.1 |
| 71 | 9.25 | 12.8 | 0.506 | 0.1116 | 4.9 |
| 72 | 9.30 | 12.8 | 0.376 | 0.1365 | 3.3 |
| 73 | 9.40 | 12.7 | 0.510 | 0.1031 | 4.6 |
| 74 | 9.49 | 12.7 | 0.710 | 0.0648 | 11.1 |
| 75 | 9.61 | 12.6 | 0.605 | 0.0935 | 10.0 |
| 76 | 9.69 | 12.6 | 0.210 | 0.1486 | 0.6 |
| 77 | 9.73 | 12.6 | 0.421 | 0.1319 | 7.8 |
| 78 | 9.83 | 12.5 | 0.536 | 0.0705 | 6.8 |
| 79 | 9.88 | 12.5 | 0.724 | 0.0508 | 15.0 |
| 80 | 9.98 | 12.4 | 0.945 | 0.0615 | 16.7 |
| 81 | 10.10 | 12.4 | 0.989 | 0.0509 | 22.1 |
| 82 | 10.26 | 12.3 | 0.924 | 0.0607 | 22.7 |
| 83 | 10.35 | 12.3 | 0.540 | 0.0753 | 9.9 |
| 84 | 10.43 | 12.2 | 0.605 | 0.0513 | 14.9 |
| 85 | 10.57 | 12.1 | 0.335 | 0.0346 | 3.2 |
| 86 | 10.59 | 12.1 | 0.247 | 0.0427 | 1.3 |
| 87 | 10.63 | 12.1 | 0.376 | 0.0536 | 2.8 |
| 88 | 10.66 | 12.1 | 0.196 | 0.0466 | 1.4 |
| 89 | 10.68 | 12.1 | 0.160 | 0.0595 | 0.4 |
| 90 | 10.71 | 12.1 | 0.133 | 0.0827 | 0.3 |
| 91 | 10.73 | 12.1 | 0.235 | 0.0441 | 1.6 |
| 92 | 10.77 | 12.0 | 0.225 | 0.0450 | 1.6 |
| 93 | 10.81 | 12.0 | 0.202 | 0.0413 | 0.9 |
| 94 | 10.84 | 12.0 | 0.276 | 0.0433 | 1.7 |
| 95 | 10.87 | 12.0 | 0.178 | 0.0636 | 0.7 |
| 96 | 10.90 | 12.0 | 0.184 | 0.0441 | 0.7 |
| 97 | 10.96 | 11.9 | 0.349 | 0.0372 | 3.1 |
| 98 | 11.00 | 11.9 | 0.295 | 0.1052 | 2.3 |
| 99 | 11.07 | 11.9 | 0.140 | 0.3274 | 0.3 |
| 100 | 11.09 | 11.9 | 0.126 | 0.2889 | 0.4 |
| 101 | 11.15 | 11.8 | 0.334 | 0.0634 | 2.7 |
| 102 | 11.19 | 11.8 | 0.327 | 0.0326 | 3.1 |
| 103 | 11.26 | 11.8 | 0.459 | 0.0332 | 7.1 |
| 104 | 11.32 | 11.7 | 0.359 | 0.0311 | 3.3 |
| 105 | 11.42 | 11.7 | 0.457 | 0.0304 | 7.3 |
| 106 | 11.53 | 11.6 | 0.953 | 0.0319 | 24.2 |
| 107 | 12.02 | 11.4 | 0.985 | 0.0424 | 22.4 |
| 108 | 12.18 | 11.3 | 0.436 | 0.0565 | 2.7 |
| 109 | 12.27 | 11.2 | 0.519 | 0.1009 | 4.6 |
| 110 | 12.36 | 11.2 | 0.318 | 0.0825 | 1.1 |
| 111 | 12.45 | 11.1 | 0.324 | 0.0993 | 4.3 |
| 112 | 12.53 | 11.1 | 0.265 | 0.1166 | 1.3 |
| 113 | 12.62 | 11.0 | 0.393 | 0.0950 | 5.5 |
| 114 | 12.91 | 10.9 | 1.107 | 0.0687 | 19.3 |
| 115 | 13.44 | 10.6 | 0.004 | the rule fails | 0.0 |
| 116 | 13.46 | 10.6 | 0.005 | the rule fails | 0.0 |
| 117 | 14.66 | 9.9 | 0.043 | the rule fails | 0.0 |
| 118 | 14.68 | 9.9 | 0.045 | the rule fails | 0.0 |
| 119 | 14.92 | 9.7 | 0.050 | 0.5791 | 0.0 |
| 120 | 14.94 | 9.7 | 0.052 | the rule fails | 0.0 |
| 121 | 15.47 | 9.4 | 0.665 | 0.1843 | 1.7 |
| 122 | 15.73 | 9.3 | 0.307 | 0.1041 | 0.6 |
| 123 | 16.18 | 9.0 | 0.395 | 0.1646 | 0.6 |
| 124 | 16.44 | 8.9 | 0.234 | 0.2427 | 0.1 |
| 125 | 17.41 | 8.3 | 0.172 | 0.1444 | 0.1 |
| 126 | 17.91 | 8.1 | 0.637 | 0.1778 | 1.1 |

The heat capacity comes to 1.67 MJ/(m³ K), and the last column to 2.53 W/(m K). The mean mode moves at 0.60 km/s. Weighted by the particle conductivity, the median speed is 1.94 km/s, the median lifetime 10 ps and the median mean free path 22 nm.

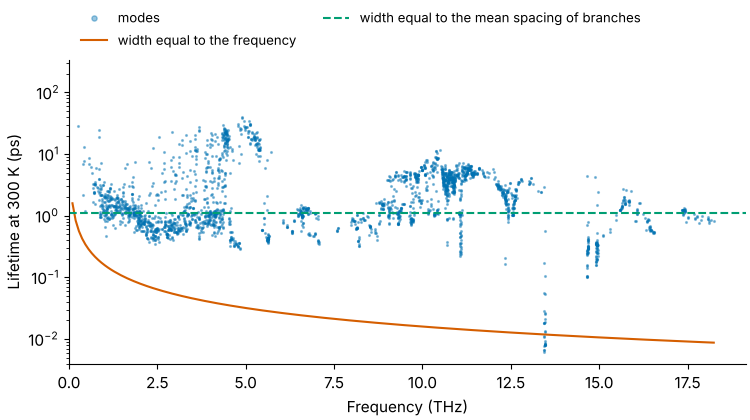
The lifetimes at 300 K of 2,500 modes of S2, picked at random from the mesh's distinct wave vectors. Modes below the dashed line overlap their neighbours, as do some above it where branches crowd. Below the solid line a mode would hardly oscillate, and 14 of those drawn lie there. The short lifetimes in flat branches from 13.4 THz up are probably artefacts of the rule for isotopes, which fails there.

### The conductivity

Conductivities are in W/(m K). x, y and z are the Cartesian axes in which the conventional cell's unit vectors are a = (1.000, 0.001, 0.001), b = (0.003, 1.000, 0.002), c = (0.135, 0.093, 0.986).

| T (K) | xx | yy | zz | yz | xz | xy | Mean as particles | Mean between branches | Mean in total | Width ÷ frequency, capped at 100%, mean by heat capacity |
| --- | --- | --- | --- | --- | --- | --- | --- | --- | --- | --- |
| 50 | 9.770 | 8.772 | 0.382 | −0.023 | 0.018 | 0.423 | 6.104 | 0.204 | 6.308 | 1.1% |
| 100 | 8.348 | 8.744 | 0.200 | 0.000 | 0.014 | 0.254 | 5.383 | 0.381 | 5.764 | 1.7% |
| 150 | 6.774 | 7.281 | 0.156 | 0.004 | 0.013 | 0.130 | 4.286 | 0.451 | 4.737 | 2.2% |
| 200 | 5.662 | 6.138 | 0.139 | 0.006 | 0.013 | 0.068 | 3.500 | 0.480 | 3.980 | 2.6% |
| 300 | 4.272 | 4.661 | 0.127 | 0.007 | 0.012 | 0.014 | 2.532 | 0.489 | 3.020 | 3.6% |
| 400 | 3.450 | 3.776 | 0.125 | 0.007 | 0.012 | −0.008 | 1.973 | 0.477 | 2.450 | 4.6% |
| 500 | 2.910 | 3.190 | 0.126 | 0.007 | 0.011 | −0.019 | 1.614 | 0.461 | 2.075 | 5.6% |
| 600 | 2.529 | 2.774 | 0.129 | 0.006 | 0.011 | −0.025 | 1.365 | 0.446 | 1.810 | 6.6% |
| 750 | 2.129 | 2.337 | 0.134 | 0.005 | 0.012 | −0.030 | 1.107 | 0.426 | 1.533 | 8.2% |
| 900 | 1.851 | 2.034 | 0.139 | 0.004 | 0.012 | −0.032 | 0.931 | 0.410 | 1.342 | 9.8% |

At 300 K the principal values are 0.127, 4.27 and 4.66, and the terms between branches give 16% of the mean. From 300 to 600 K the mean goes as T to the power −0.74, where particles with a classical heat capacity would give −1. The value at 50 K hangs on few modes, and is the least sure.

With the heat capacity C, the mean conductivity gives the diffusivity κ/C, which sets how fast a change of temperature spreads, and the effusivity √(κC), which sets how much heat a surface takes up.

| T (K) | κ (W/(m K)) | C (MJ/(m³ K)) | Diffusivity (mm²/s) | Effusivity (W √s/(m² K)) |
| --- | --- | --- | --- | --- |
| 100 | 5.76 | 0.909 | 6.34 | 2290 |
| 300 | 3.02 | 1.67 | 1.81 | 2250 |
| 600 | 1.81 | 1.86 | 0.975 | 1830 |

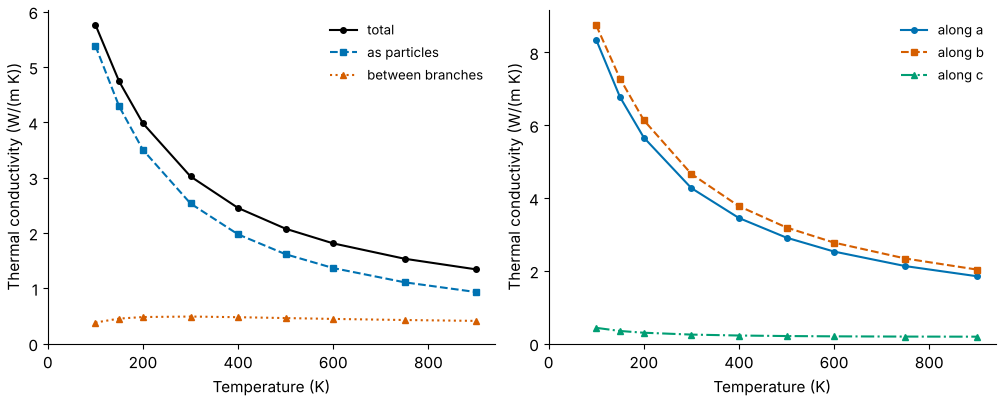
The lattice's thermal conductivity of S2, from the first run (on a mesh, with Lorentzian lines), as the mean over directions with its two parts (left), and in total along the conventional cell's axes (right).

### Which phonons carry it

| Frequency (THz) | Particle conductivity at 300 K (mW/(m K)) |
| --- | --- |
| 0.00 to 0.91 | 130.3 |
| 0.91 to 1.83 | 148.3 |
| 1.83 to 2.74 | 337.1 |
| 2.74 to 3.66 | 641.1 |
| 3.66 to 4.57 | 536.2 |
| 4.57 to 5.49 | 422.0 |
| 5.49 to 6.40 | 5.7 |
| 6.40 to 7.32 | 2.4 |
| 7.32 to 8.23 | 7.7 |
| 8.23 to 9.15 | 13.7 |
| 9.15 to 10.06 | 79.7 |
| 10.06 to 10.98 | 90.8 |
| 10.98 to 11.89 | 62.4 |
| 11.89 to 12.80 | 36.2 |
| 12.80 to 13.72 | 13.9 |
| 13.72 to 14.63 | 0.0 |
| 14.63 to 15.55 | 1.1 |
| 15.55 to 16.46 | 1.9 |
| 16.46 to 17.38 | 0.1 |
| 17.38 to 18.29 | 1.2 |

| Mean free path up to (nm) | Share of the particle conductivity |
| --- | --- |
| 0.48 | 0.6% |
| 0.96 | 2.0% |
| 1.9 | 4.7% |
| 3.9 | 9.2% |
| 7.7 | 20.1% |
| 15 | 36.2% |
| 31 | 62.6% |
| 62 | 95.5% |

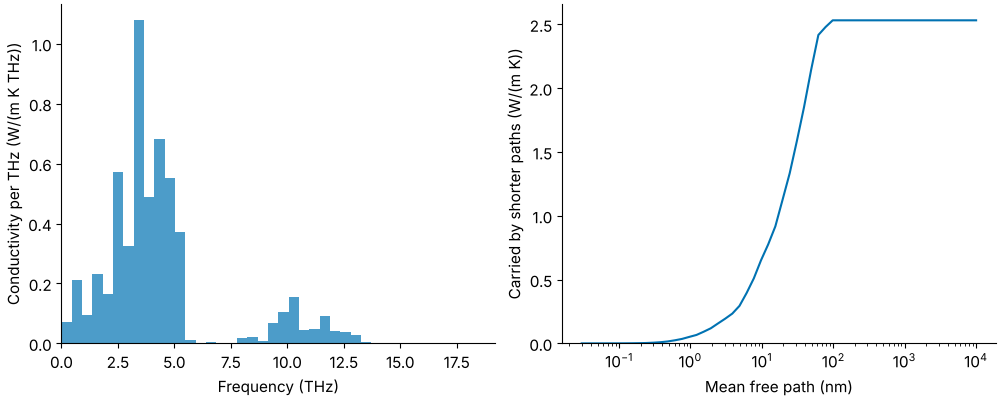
Which phonons of S2 carry the particle part of the conductivity at 300 K, by frequency (left) and accumulated over mean free path (right). Half of it comes from under 3.7 THz, and half from paths shorter than 22 nm.

Walls a distance L apart add a rate of about v/L to each mode. This is the mean conductivity with them, taking the terms between branches as unchanged, beside that of an isotopically pure crystal.

| T (K) | Large crystal | L = 10 nm | L = 30 nm | L = 100 nm | L = 1,000 nm | No isotopes |
| --- | --- | --- | --- | --- | --- | --- |
| 100 | 5.76 | 1.38 | 2.30 | 3.62 | 5.36 | 6.54 |
| 300 | 3.02 | 1.43 | 1.99 | 2.53 | 2.96 | 3.26 |
| 600 | 1.81 | 1.15 | 1.44 | 1.66 | 1.79 | 1.89 |

### Convergence

At 300 K, as means over directions in W/(m K):

| Run | Wave vectors | Range of the constants (Å) | As particles | Between branches | Total |
| --- | --- | --- | --- | --- | --- |
| Main | 120 | 5.93 | 2.532 | 0.489 | 3.020 |
| Coarser mesh | 48 | 5.93 | 2.174 | 0.687 | 2.860 |
| Coarser mesh and shorter range | 48 | 4.86 | 2.690 | 0.731 | 3.421 |

The bar below also uses the test against r²SCAN+rVV10 that was made for the thermal expansion, in which the potential's harmonic forces were 1.02 times DFT's, and its anharmonic ones 1.00 times.

The runs' differences give an error bar on the mean at 300 K. Where the finer mesh gives more, what a mesh misses is taken to go as its spacing. The particle part goes as the harmonic constants to the power 3.5, over the square of the cubic ones, and the coherence roughly as the root of the harmonic ones. Scaling each set to match DFT's forces gives the last two rows.

| Source | Arithmetic | Change (W/(m K)) |
| --- | --- | --- |
| Mesh, carried on to an endless one | (3.020 − 2.860)/(∛(120/48) − 1) | 0.448 |
| Range of the constants | 3.421 − 2.860 | 0.561 |
| The potential against DFT, in the particle part | 2.532 × (1.00²/1.02^3.5 − 1) | −0.170 |
| The potential against DFT, in the coherence | 0.489 × (1/√1.02 − 1) | −0.005 |

The root of the sum of their squares is 0.738 W/(m K).

A finite mesh misses the longest sound waves, and relaxation times treat collisions that keep the crystal momentum as if they resisted the flow. Both tend to make the value too low, and leaving out four-phonon scattering and defects makes it too high.

## The polymorph's values

At 300 K the mean is 3.0 ± 0.7 W/(m K). That bar is the mean's alone, and covers the mesh and the range of the third-order constants, and the potential's difference from DFT. It doesn't cover the harmonic supercell's size, four-phonon scattering, the shift of frequencies with temperature or defects, which may matter more.

At 300 K S2 conducts 4.27, 4.66 and 0.247 W/(m K) along its conventional axes a, b and c. Half of its particle part comes from mean free paths under 22 nm, and grains of 30 nm would bring the mean down to 1.99 W/(m K).

The formula for the coherence counts beating within one layer, chain or molecular unit as flow, even where no force joins that unit to the next. So it can overstate the conductivity across weak bonds, and with it the mean, which the bar doesn't cover. In S2 a shorter range for the third-order constants changes the value by 20%, so it isn't converged in that range. For F in S2 51% of the rms force isn't harmonic at 300 K, so that element's motion is rough from there. No separate long-range electric term is added to the phonons, so the splitting of longitudinal from transverse optical modes is missing at Γ and rough near it. The values are for a perfect crystal, and assume that the phase survives at each temperature.




Further known sources of error: the mesh of k-points or wave vectors.